# Polymorphs under pressure: Ce3Sc5Al8O24, polymorph F1

DFT here is VASP in r²SCAN+rVV10.

The nominal charges in Ce3Sc5Al8O24 are Ce +3, Sc +3, Al +3 and O -2.

## The polymorphs of Ce3Sc5Al8O24 under pressure

Pressure favours the denser polymorph, since its free energy rises at a rate equal to its volume. All are counted from F1, which has the lowest free energy at 300 K among those calculated in DFT, though it need not have the lowest static energy. To first order, one that lies ΔF above it and differs in volume by ΔV overtakes it at P = −ΔF/ΔV, where one GPa times one Å³ is 6.2415 meV. The static energy ΔE gives a second estimate, without vibrations or the orderings' entropy.

No new runs are needed for this. A static energy is that of the polymorph's lowest state, as it was relaxed for the ranking in r²SCAN+rVV10 without a U and with spins started parallel, with no spin–orbit coupling, and a volume is the mean over its states by their shares at 300 K. The free energies are those of the polymorphs' ranking, which adds the learned potential's harmonic vibrations and the orderings' entropy to DFT's energies. A relaxation settles a volume only roughly, so a ΔV within a chosen 0.5%, here 0.06 Å³/atom, is taken to leave the crossing unresolved.

| polymorph | volume (Å³/atom) | ΔV (Å³/atom) | ΔF at 300 K (meV/atom) | static ΔE (meV/atom) | crossing at 300 K (GPa) | static crossing (GPa) |
| --- | --- | --- | --- | --- | --- | --- |
| F1 | 11.963 | 0.000 | 0.00 | 0.00 | — | — |
| F3 | 9.961 | -2.002 | +0.10 | -0.06 | 0.01 | already lower |
| S33 | 11.948 | -0.015 | +27.73 | +29.14 | unresolved | unresolved |

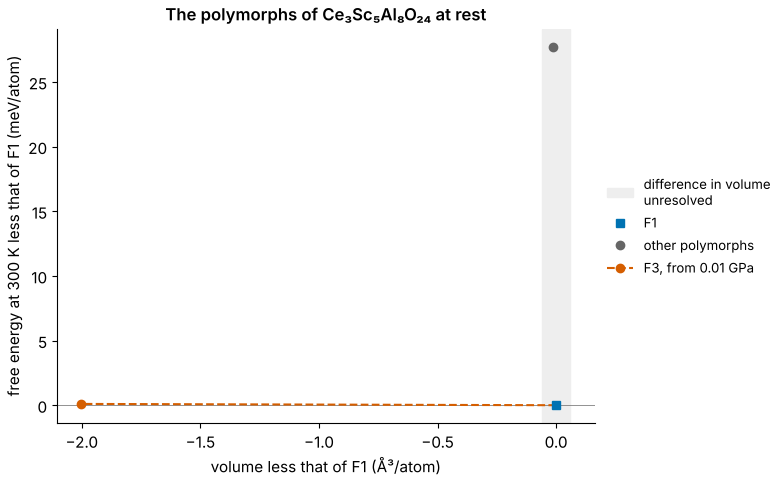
Each polymorph's free energy at 300 K against its static volume, both counted from those of F1. Pressure favours the points to the left. A dashed line leads to each polymorph that takes over, and its steepness is proportional to the pressure at which it does.

First order neglects that two polymorphs may compress differently, so it holds only at a pressure that is small beside the bulk modulus. That of F1 is 134.7 GPa, and the order is followed to a fifth of it, 26.9 GPa. At 300 K, F3 takes over from F1 at 0.10/(2.002 × 6.2415) = 0.01 GPa. Moving their difference in volume by 0.06 either way makes that 0.01 to 0.01 GPa, and each meV per atom of error in their free energies moves it by 0.08 GPa.

### How far to trust it

The thermal terms are the learned potential's and harmonic, which is poor for a polymorph with soft modes, and nothing here measures their error. The volumes are static ones at rest, so thermal expansion is left out. Only polymorphs that were calculated in DFT are compared, so a denser one that is high at rest would be missed, and so would decomposition into other compounds. The first-order comparison has no U, whose effect on that order wasn't calculated.
